# Growing a film: the amorphous limit and substrates: PoPtO3, polymorph S1

The nominal charges in PoPtO3 are Po +2, Pt +4 and O -2.

Five copies of S1, of 100 atoms each, were melted in the learned potential at 4000 K, which is superheated and no melting point, and held there for 4 ps. Each liquid was relaxed as it stood, and also cooled from 3000 to 800 K at 137.5 K/ps and then relaxed.

To melt it, the crystal was expanded and heated in steps. The slowest element's mean square displacement in each step, as the median of the five, and then in each held liquid over its second half:
```
1200 K  0.10 Å²
1600 K  0.18 Å²
2000 K  0.29 Å²
2500 K  0.61 Å²
3200 K  2.97 Å²
4000 K  8.97 Å²
in the liquids: 12.5 9.6 11.1 8.7 10.5 Å²
```

Energies in meV/atom at 0 K. Strongest Bragg peak (S1 has 0.98; above 0.5 not counted as a glass). Share of the nominal anions bonded to another one.
```
melt  quench   E - E(S1)  V/V(S1)  Bragg peak  paired anions
   1  at once     +325.7     1.07        0.12           0.10
   2  at once     +324.8     1.07        0.13           0.07
   3  at once     +305.7     1.11        0.17           0.10
   4  at once     +308.7     1.07        0.17           0.08
   5  at once     +349.7     1.12        0.18           0.13
   1  cooled      +205.9     1.06        0.18           0.00
   2  cooled      +211.4     1.08        0.14           0.00
   3  cooled      +226.7     1.10        0.18           0.00
   4  cooled      +198.9     1.05        0.12           0.00
   5  cooled      +223.7     1.11        0.17           0.00
at once: 5 glasses, lowest +305.7, mean +322.9, standard deviation 17.5
cooled: 5 glasses, lowest +198.9, mean +213.3, standard deviation 11.8
```

The samples are small and were cooled in picoseconds, so a real amorphous film would lie lower, and the limit is an upper bound. The standard deviation is between melts, and leaves out the error of the potential. Only lattices were compared, with nothing calculated of the interface or of reactions at it. Matches in large cells often arise by chance.

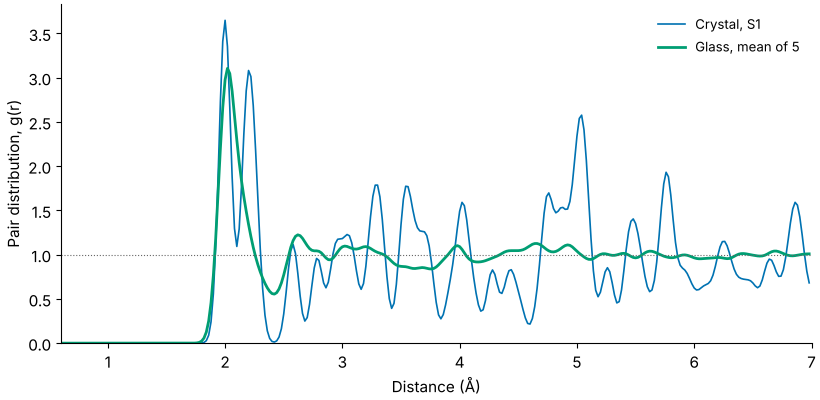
The pair distribution of all atoms in S1 and in the cooled glasses, broadened by 0.05 Å.

Each close polymorph's matches follow. Planes are indexed in the conventional cell on the first line, and a positive strain stretches the film.

```
S1: Pnma, a b c 9.890 6.335 4.588, angles 90.0 90.0 90.0, from DFT
substrate  face        film plane  cells, film:substrate  area (Å²)  film's strains (%)
CdTe       (1 1 0)     (1 0 0)                       1:1       30.1  +2.97 +0.54
MgF2       (1 1 0)     (1 0 0)                       2:3       59.1  +2.58 -0.94
AlN        (0 0 0 1)   (1 0 1)                       1:8       66.6  -1.46 -2.09
ZnO        (0 0 0 1)   (1 0 1)                       1:8       72.3  +2.65 +2.00
SiC        (0 0 0 1)   (1 0 1)                       1:8       65.5  -2.33 -2.96
KBr        (0 0 1)     (1 1 0)                       2:5      106.8  +0.75 -1.61
substrates that match: 7 of 29, the first 6 shown
```

Those substrates' conventional cells, in Å, as relaxed in r²SCAN+rVV10:
```
CdTe     F-43m     6.523 6.523 6.523
MgF2     P4_2/mnm  4.595 4.595 3.030
AlN      P6_3mc    3.101 3.101 4.969
ZnO      P6_3mc    3.231 3.231 5.201
SiC      P6_3mc    3.074 3.074 10.063
KBr      Fm-3m     6.537 6.537 6.537
```
